# Local structure and the atoms' vibrations: NaCuAgAuO2, polymorph F1

The nominal charges in NaCuAgAuO2 are Na +1, Cu +1, Ag +1, Au +1 and O -2.

The phonons here are calculated in the learned interatomic potential that was used for the structure search.

Total scattering and X-ray absorption fine structure see distances between atoms, blurred by vibration. Neighbours tend to move together, so the blur is less than their separate motions would give. For two atoms joined by the unit vector d, the mean square relative displacement is σ² = d·U₁·d + d·U₂·d − 2⟨(d·u₁)(d·u₂)⟩, where U is an atom's own mean square displacement and the last term is summed over all the phonons with their phases.

Polymorph F1 is an ensemble of orderings, and the values are those of ordering F1-19 (P1, 48 atoms) alone. It stands for 13% of the weight at 300 K, which is its own and that of any other orderings that weren't calculated and are assigned to it. It is periodic, so disorder among the sites isn't included.

## Ordering F1-19

The phonons are the learned potential's, from a supercell of 3024 atoms and a mesh of 12×10×4 wave vectors. Distances are those of its static structure, with no thermal expansion.

### Near contacts

Each row is a set of contacts that symmetry makes equal, in the first shell of its two elements. Two elements are listed if their shortest distance is within 1.25 times the larger of their nearest-neighbour distances. A shell ends at the widest gap in their distances that begins within 1.35 times the shortest. σ² is in Å². The last column is the share of the two atoms' separate motion at 300 K that their moving together removes.

| Pair | Length (Å) | In the primitive cell | σ² at 20 K | σ² at 100 K | σ² at 200 K | σ² at 300 K | σ² at 450 K | σ² at 600 K | Correlation |
| --- | --- | --- | --- | --- | --- | --- | --- | --- | --- |
| Na–O | 2.251 | 1 | 0.0047 | 0.0049 | 0.0060 | 0.0075 | 0.0102 | 0.0130 | 45% |
| Na–O | 2.253 | 1 | 0.0047 | 0.0050 | 0.0060 | 0.0076 | 0.0103 | 0.0132 | 46% |
| Na–O | 2.253 | 1 | 0.0047 | 0.0050 | 0.0060 | 0.0075 | 0.0102 | 0.0131 | 46% |
| Na–O | 2.254 | 1 | 0.0048 | 0.0050 | 0.0061 | 0.0076 | 0.0104 | 0.0133 | 45% |
| Na–O | 2.256 | 1 | 0.0047 | 0.0049 | 0.0060 | 0.0075 | 0.0102 | 0.0131 | 43% |
| Na–O | 2.256 | 1 | 0.0047 | 0.0049 | 0.0059 | 0.0075 | 0.0101 | 0.0130 | 42% |
| Na–O | 2.258 | 1 | 0.0047 | 0.0049 | 0.0060 | 0.0075 | 0.0102 | 0.0131 | 43% |
| Na–O | 2.258 | 1 | 0.0047 | 0.0049 | 0.0060 | 0.0076 | 0.0103 | 0.0132 | 43% |
| Na–O | 2.266 | 1 | 0.0048 | 0.0051 | 0.0063 | 0.0079 | 0.0108 | 0.0139 | 40% |
| Na–O | 2.268 | 1 | 0.0048 | 0.0051 | 0.0062 | 0.0079 | 0.0108 | 0.0139 | 38% |
| Na–O | 2.268 | 1 | 0.0048 | 0.0051 | 0.0063 | 0.0080 | 0.0109 | 0.0141 | 40% |
| Na–O | 2.269 | 1 | 0.0048 | 0.0051 | 0.0063 | 0.0080 | 0.0109 | 0.0140 | 38% |
| Na–O | 2.269 | 1 | 0.0049 | 0.0052 | 0.0064 | 0.0081 | 0.0111 | 0.0143 | 40% |
| Na–O | 2.271 | 1 | 0.0049 | 0.0052 | 0.0064 | 0.0082 | 0.0112 | 0.0144 | 40% |
| Na–O | 2.272 | 1 | 0.0049 | 0.0051 | 0.0064 | 0.0081 | 0.0111 | 0.0143 | 39% |
| Na–O | 2.272 | 1 | 0.0049 | 0.0052 | 0.0064 | 0.0081 | 0.0111 | 0.0143 | 39% |
| Na–O | 2.290 | 1 | 0.0050 | 0.0053 | 0.0066 | 0.0084 | 0.0116 | 0.0149 | 37% |
| Na–O | 2.290 | 1 | 0.0050 | 0.0053 | 0.0066 | 0.0085 | 0.0116 | 0.0150 | 38% |
| Na–O | 2.291 | 1 | 0.0050 | 0.0053 | 0.0066 | 0.0085 | 0.0117 | 0.0150 | 37% |
| Na–O | 2.293 | 1 | 0.0061 | 0.0063 | 0.0080 | 0.0104 | 0.0145 | 0.0188 | 64% |
| Na–O | 2.293 | 1 | 0.0050 | 0.0053 | 0.0067 | 0.0085 | 0.0117 | 0.0151 | 37% |
| Na–O | 2.294 | 1 | 0.0050 | 0.0053 | 0.0067 | 0.0086 | 0.0118 | 0.0152 | 37% |
| Na–O | 2.294 | 1 | 0.0050 | 0.0053 | 0.0067 | 0.0086 | 0.0118 | 0.0153 | 37% |
| Na–O | 2.294 | 1 | 0.0050 | 0.0053 | 0.0067 | 0.0086 | 0.0119 | 0.0153 | 37% |
| Na–O | 2.296 | 1 | 0.0050 | 0.0053 | 0.0067 | 0.0086 | 0.0119 | 0.0153 | 37% |
| Na–O | 2.296 | 1 | 0.0061 | 0.0064 | 0.0081 | 0.0105 | 0.0147 | 0.0190 | 63% |
| Na–O | 2.297 | 1 | 0.0061 | 0.0064 | 0.0082 | 0.0107 | 0.0148 | 0.0193 | 64% |
| Na–O | 2.302 | 1 | 0.0062 | 0.0065 | 0.0083 | 0.0109 | 0.0152 | 0.0197 | 62% |
| Na–O | 2.306 | 1 | 0.0050 | 0.0053 | 0.0067 | 0.0086 | 0.0119 | 0.0153 | 35% |
| Na–O | 2.307 | 1 | 0.0050 | 0.0054 | 0.0068 | 0.0087 | 0.0120 | 0.0155 | 36% |
| Na–O | 2.307 | 1 | 0.0050 | 0.0054 | 0.0067 | 0.0087 | 0.0119 | 0.0154 | 35% |
| Na–O | 2.307 | 1 | 0.0050 | 0.0053 | 0.0067 | 0.0087 | 0.0119 | 0.0153 | 35% |
| Na–O | 2.308 | 1 | 0.0050 | 0.0054 | 0.0068 | 0.0087 | 0.0120 | 0.0155 | 35% |
| Na–O | 2.308 | 1 | 0.0050 | 0.0053 | 0.0067 | 0.0087 | 0.0119 | 0.0154 | 35% |
| Na–O | 2.309 | 1 | 0.0050 | 0.0054 | 0.0068 | 0.0087 | 0.0120 | 0.0155 | 35% |
| Na–O | 2.309 | 1 | 0.0050 | 0.0054 | 0.0068 | 0.0087 | 0.0120 | 0.0155 | 35% |
| Na–O | 2.407 | 1 | 0.0087 | 0.0106 | 0.0159 | 0.0222 | 0.0322 | 0.0424 | 55% |
| Na–O | 2.416 | 1 | 0.0089 | 0.0108 | 0.0164 | 0.0229 | 0.0333 | 0.0438 | 52% |
| Na–O | 2.418 | 1 | 0.0089 | 0.0109 | 0.0166 | 0.0232 | 0.0336 | 0.0442 | 52% |
| Na–O | 2.443 | 1 | 0.0092 | 0.0114 | 0.0174 | 0.0245 | 0.0355 | 0.0469 | 46% |
| Na–O | 2.693 | 1 | 0.0131 | 0.0203 | 0.0349 | 0.0507 | 0.0748 | 0.0992 | −8% |
| Na–O | 2.786 | 1 | 0.0168 | 0.0302 | 0.0546 | 0.0801 | 0.1190 | 0.1581 | −30% |
| Na–O | 2.788 | 1 | 0.0140 | 0.0234 | 0.0411 | 0.0600 | 0.0888 | 0.1179 | −19% |
| Na–O | 2.789 | 1 | 0.0139 | 0.0232 | 0.0407 | 0.0594 | 0.0879 | 0.1167 | −18% |
| Cu–O | 1.846 | 1 | 0.0024 | 0.0024 | 0.0025 | 0.0028 | 0.0035 | 0.0043 | 70% |
| Cu–O | 1.849 | 1 | 0.0024 | 0.0024 | 0.0026 | 0.0029 | 0.0036 | 0.0044 | 70% |
| Cu–O | 1.850 | 1 | 0.0023 | 0.0023 | 0.0024 | 0.0027 | 0.0033 | 0.0041 | 71% |
| Cu–O | 1.850 | 1 | 0.0023 | 0.0023 | 0.0024 | 0.0027 | 0.0033 | 0.0041 | 71% |
| Cu–O | 1.850 | 1 | 0.0024 | 0.0024 | 0.0026 | 0.0030 | 0.0037 | 0.0046 | 69% |
| Cu–O | 1.850 | 1 | 0.0024 | 0.0024 | 0.0026 | 0.0029 | 0.0036 | 0.0044 | 70% |
| Cu–O | 1.850 | 1 | 0.0023 | 0.0023 | 0.0024 | 0.0027 | 0.0033 | 0.0041 | 71% |
| Cu–O | 1.850 | 1 | 0.0023 | 0.0023 | 0.0024 | 0.0027 | 0.0033 | 0.0041 | 71% |
| Cu–O | 1.851 | 1 | 0.0025 | 0.0025 | 0.0027 | 0.0030 | 0.0038 | 0.0047 | 69% |
| Cu–O | 1.851 | 1 | 0.0023 | 0.0023 | 0.0024 | 0.0027 | 0.0033 | 0.0041 | 71% |
| Cu–O | 1.851 | 1 | 0.0025 | 0.0025 | 0.0027 | 0.0030 | 0.0038 | 0.0047 | 69% |
| Cu–O | 1.851 | 1 | 0.0023 | 0.0023 | 0.0024 | 0.0027 | 0.0034 | 0.0041 | 71% |
| Cu–O | 1.852 | 1 | 0.0023 | 0.0023 | 0.0024 | 0.0027 | 0.0033 | 0.0041 | 71% |
| Cu–O | 1.852 | 1 | 0.0023 | 0.0023 | 0.0024 | 0.0027 | 0.0033 | 0.0041 | 71% |
| Cu–O | 1.852 | 1 | 0.0023 | 0.0023 | 0.0024 | 0.0027 | 0.0034 | 0.0041 | 71% |
| Cu–O | 1.853 | 1 | 0.0023 | 0.0023 | 0.0025 | 0.0027 | 0.0034 | 0.0041 | 71% |
| Cu–O | 1.853 | 1 | 0.0025 | 0.0025 | 0.0027 | 0.0030 | 0.0038 | 0.0047 | 69% |
| Cu–O | 1.853 | 1 | 0.0023 | 0.0023 | 0.0025 | 0.0027 | 0.0034 | 0.0041 | 71% |
| Cu–O | 1.853 | 1 | 0.0023 | 0.0023 | 0.0025 | 0.0027 | 0.0034 | 0.0041 | 71% |
| Cu–O | 1.853 | 1 | 0.0025 | 0.0025 | 0.0027 | 0.0031 | 0.0038 | 0.0047 | 69% |
| Cu–O | 1.854 | 1 | 0.0023 | 0.0023 | 0.0025 | 0.0027 | 0.0034 | 0.0041 | 71% |
| Cu–O | 1.855 | 1 | 0.0023 | 0.0023 | 0.0025 | 0.0028 | 0.0034 | 0.0041 | 71% |
| Cu–O | 1.855 | 1 | 0.0023 | 0.0024 | 0.0025 | 0.0028 | 0.0034 | 0.0042 | 71% |
| Cu–O | 1.855 | 1 | 0.0023 | 0.0024 | 0.0025 | 0.0028 | 0.0034 | 0.0042 | 71% |
| Cu–O | 1.929 | 1 | 0.0027 | 0.0028 | 0.0030 | 0.0035 | 0.0045 | 0.0056 | 66% |
| Cu–O | 1.929 | 1 | 0.0027 | 0.0027 | 0.0030 | 0.0035 | 0.0045 | 0.0056 | 66% |
| Cu–O | 1.930 | 1 | 0.0027 | 0.0028 | 0.0030 | 0.0035 | 0.0045 | 0.0056 | 66% |
| Cu–O | 1.930 | 1 | 0.0027 | 0.0028 | 0.0030 | 0.0035 | 0.0045 | 0.0056 | 66% |
| Cu–O | 1.930 | 1 | 0.0027 | 0.0027 | 0.0030 | 0.0035 | 0.0045 | 0.0056 | 65% |
| Cu–O | 1.931 | 1 | 0.0027 | 0.0028 | 0.0030 | 0.0035 | 0.0045 | 0.0056 | 66% |
| Cu–O | 1.932 | 1 | 0.0027 | 0.0028 | 0.0030 | 0.0036 | 0.0046 | 0.0057 | 65% |
| Cu–O | 1.932 | 1 | 0.0027 | 0.0028 | 0.0030 | 0.0035 | 0.0045 | 0.0056 | 66% |
| Ag–O | 2.234 | 1 | 0.0039 | 0.0041 | 0.0051 | 0.0065 | 0.0090 | 0.0117 | 73% |
| Ag–O | 2.237 | 1 | 0.0039 | 0.0041 | 0.0051 | 0.0066 | 0.0091 | 0.0117 | 73% |
| Ag–O | 2.237 | 1 | 0.0039 | 0.0041 | 0.0051 | 0.0066 | 0.0091 | 0.0118 | 73% |
| Ag–O | 2.238 | 1 | 0.0039 | 0.0041 | 0.0051 | 0.0066 | 0.0091 | 0.0117 | 73% |
| Ag–O | 2.338 | 1 | 0.0054 | 0.0062 | 0.0088 | 0.0121 | 0.0173 | 0.0227 | 61% |
| Ag–O | 2.344 | 1 | 0.0055 | 0.0063 | 0.0090 | 0.0124 | 0.0178 | 0.0233 | 61% |
| Ag–O | 2.375 | 1 | 0.0057 | 0.0067 | 0.0098 | 0.0136 | 0.0196 | 0.0258 | 55% |
| Au–O | 2.386 | 1 | 0.0076 | 0.0112 | 0.0187 | 0.0270 | 0.0398 | 0.0527 | 35% |
| Na–Na | 2.806 | 1 | 0.0058 | 0.0062 | 0.0084 | 0.0112 | 0.0159 | 0.0207 | 32% |
| Na–Na | 2.807 | 1 | 0.0058 | 0.0062 | 0.0083 | 0.0112 | 0.0158 | 0.0206 | 32% |
| Na–Na | 2.810 | 1 | 0.0055 | 0.0059 | 0.0078 | 0.0104 | 0.0147 | 0.0192 | 31% |
| Na–Na | 2.812 | 1 | 0.0055 | 0.0060 | 0.0079 | 0.0105 | 0.0148 | 0.0193 | 31% |
| Na–Na | 2.813 | 1 | 0.0055 | 0.0060 | 0.0079 | 0.0105 | 0.0148 | 0.0193 | 31% |
| Na–Na | 2.815 | 1 | 0.0055 | 0.0059 | 0.0078 | 0.0104 | 0.0147 | 0.0191 | 31% |
| Na–Na | 2.816 | 1 | 0.0058 | 0.0062 | 0.0084 | 0.0112 | 0.0159 | 0.0207 | 31% |
| Na–Na | 2.819 | 1 | 0.0058 | 0.0063 | 0.0084 | 0.0113 | 0.0159 | 0.0208 | 31% |
| Na–Na | 3.279 | 1 | 0.0076 | 0.0097 | 0.0152 | 0.0214 | 0.0311 | 0.0410 | 27% |
| Na–Na | 3.297 | 1 | 0.0077 | 0.0102 | 0.0160 | 0.0227 | 0.0331 | 0.0437 | 25% |
| Na–Na | 3.298 | 1 | 0.0077 | 0.0102 | 0.0162 | 0.0229 | 0.0333 | 0.0440 | 25% |
| Na–Na | 3.304 | 1 | 0.0078 | 0.0105 | 0.0167 | 0.0237 | 0.0346 | 0.0457 | 24% |
| Na–Na | 3.311 | 1 | 0.0076 | 0.0098 | 0.0153 | 0.0216 | 0.0315 | 0.0416 | 25% |
| Na–Na | 3.331 | 1 | 0.0078 | 0.0103 | 0.0163 | 0.0231 | 0.0337 | 0.0444 | 24% |
| Na–Na | 3.332 | 1 | 0.0078 | 0.0104 | 0.0164 | 0.0232 | 0.0339 | 0.0447 | 24% |
| Na–Na | 3.341 | 1 | 0.0079 | 0.0107 | 0.0171 | 0.0242 | 0.0354 | 0.0467 | 22% |
| Na–Na | 3.393 | 1 | 0.0088 | 0.0121 | 0.0197 | 0.0282 | 0.0413 | 0.0547 | 30% |
| Na–Na | 3.394 | 1 | 0.0088 | 0.0122 | 0.0199 | 0.0284 | 0.0417 | 0.0551 | 31% |
| Na–Na | 3.425 | 1 | 0.0088 | 0.0120 | 0.0196 | 0.0280 | 0.0410 | 0.0542 | 28% |
| Na–Na | 3.426 | 1 | 0.0089 | 0.0121 | 0.0197 | 0.0282 | 0.0413 | 0.0547 | 28% |
| Ag–Au | 2.803 | 1 | 0.0019 | 0.0028 | 0.0047 | 0.0069 | 0.0101 | 0.0134 | 49% |
| Ag–Au | 2.811 | 1 | 0.0020 | 0.0033 | 0.0057 | 0.0083 | 0.0123 | 0.0164 | 56% |
| Ag–Au | 2.812 | 1 | 0.0020 | 0.0033 | 0.0057 | 0.0084 | 0.0124 | 0.0164 | 56% |
| Ag–Au | 2.812 | 1 | 0.0020 | 0.0032 | 0.0056 | 0.0081 | 0.0120 | 0.0160 | 54% |
| Ag–Au | 2.814 | 1 | 0.0020 | 0.0032 | 0.0056 | 0.0082 | 0.0121 | 0.0161 | 53% |
| Ag–Au | 2.814 | 1 | 0.0021 | 0.0033 | 0.0058 | 0.0085 | 0.0126 | 0.0168 | 55% |
| Ag–Au | 2.818 | 1 | 0.0021 | 0.0034 | 0.0059 | 0.0086 | 0.0128 | 0.0170 | 56% |
| Ag–Au | 2.821 | 1 | 0.0019 | 0.0029 | 0.0050 | 0.0072 | 0.0107 | 0.0142 | 46% |
| Ag–Au | 2.823 | 1 | 0.0021 | 0.0034 | 0.0060 | 0.0087 | 0.0129 | 0.0171 | 54% |
| Ag–Au | 2.827 | 1 | 0.0021 | 0.0034 | 0.0061 | 0.0089 | 0.0132 | 0.0175 | 55% |
| Ag–Au | 2.829 | 1 | 0.0021 | 0.0035 | 0.0062 | 0.0090 | 0.0134 | 0.0177 | 53% |
| Ag–Au | 2.832 | 1 | 0.0021 | 0.0035 | 0.0062 | 0.0090 | 0.0134 | 0.0178 | 54% |
| Ag–Au | 2.834 | 1 | 0.0022 | 0.0035 | 0.0063 | 0.0092 | 0.0136 | 0.0181 | 54% |
| Ag–Au | 2.835 | 1 | 0.0022 | 0.0035 | 0.0062 | 0.0091 | 0.0135 | 0.0179 | 55% |
| Ag–Au | 2.838 | 1 | 0.0022 | 0.0036 | 0.0063 | 0.0093 | 0.0138 | 0.0183 | 54% |
| Ag–Au | 2.848 | 1 | 0.0022 | 0.0037 | 0.0065 | 0.0095 | 0.0141 | 0.0188 | 53% |
| Ag–Au | 2.848 | 1 | 0.0022 | 0.0036 | 0.0065 | 0.0094 | 0.0140 | 0.0186 | 53% |
| Ag–Au | 2.849 | 1 | 0.0022 | 0.0037 | 0.0065 | 0.0095 | 0.0141 | 0.0187 | 52% |
| Ag–Au | 2.851 | 1 | 0.0022 | 0.0038 | 0.0068 | 0.0100 | 0.0148 | 0.0197 | 52% |
| Ag–Au | 2.854 | 1 | 0.0022 | 0.0038 | 0.0067 | 0.0098 | 0.0145 | 0.0193 | 52% |
| Ag–Au | 2.856 | 1 | 0.0023 | 0.0038 | 0.0068 | 0.0100 | 0.0148 | 0.0197 | 52% |
| Ag–Au | 2.857 | 1 | 0.0022 | 0.0038 | 0.0067 | 0.0098 | 0.0145 | 0.0193 | 52% |
| Ag–Au | 2.857 | 1 | 0.0022 | 0.0038 | 0.0067 | 0.0098 | 0.0145 | 0.0193 | 52% |
| Ag–Au | 2.863 | 1 | 0.0023 | 0.0039 | 0.0069 | 0.0101 | 0.0150 | 0.0199 | 51% |
| Ag–Au | 2.864 | 1 | 0.0022 | 0.0038 | 0.0068 | 0.0099 | 0.0147 | 0.0195 | 50% |
| Ag–Au | 2.868 | 1 | 0.0023 | 0.0039 | 0.0070 | 0.0103 | 0.0153 | 0.0204 | 49% |
| Ag–Au | 2.868 | 1 | 0.0023 | 0.0039 | 0.0069 | 0.0102 | 0.0151 | 0.0200 | 49% |
| Ag–Au | 2.869 | 1 | 0.0021 | 0.0034 | 0.0059 | 0.0087 | 0.0128 | 0.0170 | 51% |
| Ag–Au | 2.869 | 1 | 0.0023 | 0.0039 | 0.0070 | 0.0103 | 0.0153 | 0.0204 | 50% |
| Ag–Au | 2.870 | 1 | 0.0021 | 0.0034 | 0.0060 | 0.0087 | 0.0129 | 0.0171 | 51% |
| Ag–Au | 2.875 | 1 | 0.0023 | 0.0040 | 0.0072 | 0.0106 | 0.0157 | 0.0209 | 49% |
| Ag–Au | 2.878 | 1 | 0.0021 | 0.0034 | 0.0061 | 0.0089 | 0.0132 | 0.0175 | 50% |
| Ag–Au | 2.879 | 1 | 0.0021 | 0.0034 | 0.0061 | 0.0089 | 0.0132 | 0.0175 | 50% |
| Ag–Au | 2.889 | 1 | 0.0024 | 0.0042 | 0.0076 | 0.0111 | 0.0165 | 0.0220 | 46% |
| Ag–Au | 2.909 | 1 | 0.0026 | 0.0048 | 0.0088 | 0.0129 | 0.0192 | 0.0256 | 53% |
| Ag–Au | 2.969 | 1 | 0.0025 | 0.0048 | 0.0089 | 0.0131 | 0.0194 | 0.0258 | 41% |
| Ag–Au | 3.012 | 1 | 0.0027 | 0.0055 | 0.0101 | 0.0149 | 0.0222 | 0.0296 | 32% |
| Ag–Au | 3.024 | 1 | 0.0033 | 0.0074 | 0.0139 | 0.0207 | 0.0309 | 0.0411 | 26% |
| Au–Au | 2.802 | 1 | 0.0015 | 0.0025 | 0.0044 | 0.0064 | 0.0095 | 0.0127 | 51% |
| Au–Au | 2.812 | 2 | 0.0016 | 0.0026 | 0.0046 | 0.0067 | 0.0099 | 0.0131 | 49% |
| Au–Au | 2.812 | 2 | 0.0015 | 0.0025 | 0.0045 | 0.0065 | 0.0097 | 0.0129 | 49% |
| Au–Au | 2.822 | 1 | 0.0016 | 0.0026 | 0.0047 | 0.0069 | 0.0102 | 0.0135 | 48% |
| Au–Au | 2.824 | 1 | 0.0018 | 0.0032 | 0.0059 | 0.0086 | 0.0128 | 0.0171 | 54% |
| Au–Au | 2.825 | 1 | 0.0017 | 0.0032 | 0.0057 | 0.0084 | 0.0125 | 0.0166 | 56% |
| Au–Au | 2.854 | 1 | 0.0019 | 0.0037 | 0.0067 | 0.0099 | 0.0147 | 0.0196 | 51% |
| Au–Au | 2.867 | 1 | 0.0017 | 0.0031 | 0.0056 | 0.0083 | 0.0123 | 0.0163 | 51% |
| Au–Au | 2.869 | 1 | 0.0017 | 0.0031 | 0.0056 | 0.0082 | 0.0123 | 0.0163 | 52% |
| Au–Au | 2.876 | 1 | 0.0018 | 0.0032 | 0.0058 | 0.0085 | 0.0126 | 0.0167 | 52% |
| Au–Au | 2.876 | 1 | 0.0017 | 0.0031 | 0.0057 | 0.0084 | 0.0125 | 0.0166 | 52% |
| Au–Au | 2.881 | 1 | 0.0018 | 0.0032 | 0.0058 | 0.0085 | 0.0127 | 0.0168 | 51% |
| Au–Au | 2.881 | 1 | 0.0018 | 0.0032 | 0.0058 | 0.0085 | 0.0127 | 0.0169 | 51% |
| Au–Au | 2.883 | 1 | 0.0018 | 0.0032 | 0.0058 | 0.0085 | 0.0126 | 0.0168 | 51% |
| Au–Au | 2.885 | 1 | 0.0018 | 0.0032 | 0.0059 | 0.0086 | 0.0129 | 0.0171 | 50% |
| Au–Au | 2.887 | 1 | 0.0018 | 0.0032 | 0.0059 | 0.0086 | 0.0128 | 0.0170 | 52% |
| Au–Au | 2.890 | 1 | 0.0018 | 0.0033 | 0.0060 | 0.0088 | 0.0130 | 0.0173 | 51% |
| Au–Au | 2.895 | 1 | 0.0018 | 0.0033 | 0.0060 | 0.0088 | 0.0131 | 0.0175 | 49% |
| Au–Au | 2.895 | 1 | 0.0018 | 0.0033 | 0.0061 | 0.0089 | 0.0133 | 0.0176 | 49% |
| Au–Au | 2.954 | 1 | 0.0021 | 0.0045 | 0.0085 | 0.0125 | 0.0187 | 0.0249 | 42% |
| Au–Au | 2.967 | 1 | 0.0022 | 0.0048 | 0.0089 | 0.0132 | 0.0197 | 0.0262 | 39% |
| Au–Au | 2.968 | 1 | 0.0022 | 0.0046 | 0.0086 | 0.0127 | 0.0189 | 0.0252 | 40% |
| Au–Au | 3.008 | 1 | 0.0023 | 0.0052 | 0.0099 | 0.0146 | 0.0219 | 0.0291 | 31% |
| Au–Au | 3.011 | 1 | 0.0023 | 0.0052 | 0.0098 | 0.0145 | 0.0217 | 0.0289 | 32% |
| Au–Au | 3.026 | 1 | 0.0024 | 0.0055 | 0.0103 | 0.0153 | 0.0229 | 0.0305 | 30% |

Where a shell is narrow, a measurement sees its thermal σ² and the static variance of its lengths added together. By kind, and split at any gap of over 0.2 Å, these are:

| Pair | Contacts in the primitive cell | Mean length (Å) | Static variance (Å²) | Thermal σ² at 20 K (Å²) | At 300 K | Range of lengths (Å) | Range of σ² at 300 K |
| --- | --- | --- | --- | --- | --- | --- | --- |
| Na–O from 2.25 Å | 40 | 2.297 | 0.0021 | 0.0054 | 0.0099 | 2.251 to 2.443 | 0.0075 to 0.0245 |
| Na–O from 2.69 Å | 4 | 2.764 | 0.0017 | 0.0144 | 0.0625 | 2.693 to 2.789 | 0.0507 to 0.0801 |
| Cu–O | 32 | 1.871 | 0.0012 | 0.0024 | 0.0030 | 1.846 to 1.932 | 0.0027 to 0.0036 |
| Ag–O | 7 | 2.286 | 0.0034 | 0.0046 | 0.0092 | 2.234 to 2.375 | 0.0065 to 0.0136 |
| Au–O | 1 | 2.386 | 0.0000 | 0.0076 | 0.0270 | 2.386 to 2.386 | 0.0270 to 0.0270 |
| Na–Na from 2.81 Å | 8 | 2.812 | 0.0000 | 0.0057 | 0.0108 | 2.806 to 2.819 | 0.0104 to 0.0113 |
| Na–Na from 3.28 Å | 12 | 3.344 | 0.0025 | 0.0081 | 0.0246 | 3.279 to 3.426 | 0.0214 to 0.0284 |
| Ag–Au | 38 | 2.859 | 0.0024 | 0.0022 | 0.0099 | 2.803 to 3.024 | 0.0069 to 0.0207 |
| Au–Au | 27 | 2.885 | 0.0041 | 0.0018 | 0.0093 | 2.802 to 3.026 | 0.0064 to 0.0153 |

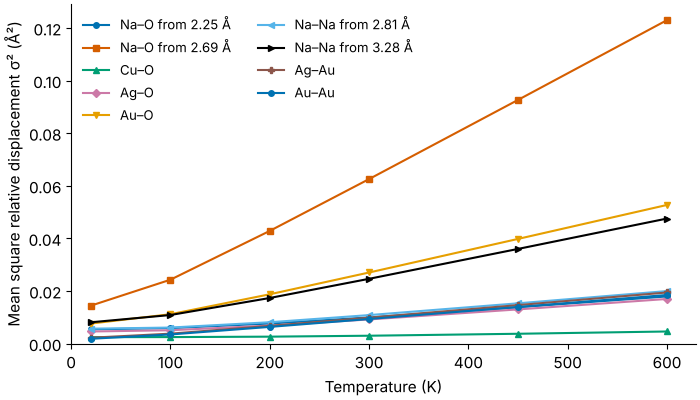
The mean σ² of each kind of near contact in ordering F1-19. A stiff bond has a small value that rises slowly.

### Pair distribution

Every pair within 13.5 Å adds a Gaussian of variance σ² at its distance. With ρᵢⱼ(r) the pairs of two elements per Å and per atom, each counted from both of its atoms, ρ the atoms per Å³ and w an element's weight, G(r) = Σ wᵢ·wⱼ·ρᵢⱼ(r)/(⟨w⟩²·r) − 4πr·ρ. Here ρ = 1/13.249. For X-rays w is taken as the atomic number, and for neutrons it is the natural element's scattering length in pymatgen's table. At 300 K, in 1/Å²:

| r (Å) | X-rays | neutrons |
| --- | --- | --- |
| 1.20 | −1.14 | −1.14 |
| 1.30 | −1.23 | −1.23 |
| 1.40 | −1.33 | −1.33 |
| 1.50 | −1.42 | −1.42 |
| 1.60 | −1.52 | −1.52 |
| 1.70 | −1.59 | −1.52 |
| 1.80 | −1.02 | 1.58 |
| 1.90 | −0.88 | 2.61 |
| 2.00 | −1.73 | −1.09 |
| 2.10 | −1.89 | −1.58 |
| 2.20 | −1.70 | −0.49 |
| 2.30 | −1.69 | 0.01 |
| 2.40 | −1.99 | −0.78 |
| 2.50 | −2.21 | −1.54 |
| 2.60 | −1.65 | −1.71 |
| 2.70 | 3.93 | 0.22 |
| 2.80 | 15.92 | 4.91 |
| 2.90 | 15.86 | 4.27 |
| 3.00 | 6.74 | 1.64 |
| 3.10 | 1.41 | 0.13 |
| 3.20 | −0.83 | −0.58 |
| 3.30 | −1.83 | −0.68 |
| 3.40 | −2.15 | −0.39 |
| 3.50 | −2.31 | −0.19 |
| 3.60 | −2.46 | −0.14 |
| 3.70 | −2.61 | −0.31 |
| 3.80 | −2.39 | −1.14 |
| 3.90 | −1.08 | −1.15 |
| 4.00 | 1.22 | −0.26 |
| 4.10 | 2.30 | 0.30 |
| 4.20 | 0.47 | −0.81 |
| 4.30 | −1.88 | −1.28 |
| 4.40 | −2.90 | −0.43 |
| 4.50 | −3.28 | −0.80 |
| 4.60 | −3.06 | −1.11 |
| 4.70 | −1.18 | −0.79 |
| 4.80 | 3.92 | 0.69 |
| 4.90 | 9.12 | 2.75 |
| 5.00 | 9.39 | 3.17 |
| 5.10 | 6.64 | 2.16 |
| 5.20 | 3.18 | 1.40 |
| 5.30 | −0.24 | 0.57 |
| 5.40 | −2.29 | −0.73 |
| 5.50 | −2.15 | −1.69 |
| 5.60 | −0.09 | −1.34 |
| 5.70 | 0.57 | −1.69 |
| 5.80 | −0.30 | −2.00 |
| 5.90 | −0.78 | −1.13 |
| 6.00 | −1.28 | −0.47 |
| 6.10 | −1.98 | −0.63 |
| 6.20 | −1.22 | −0.37 |
| 6.30 | 1.71 | 0.85 |
| 6.40 | 4.65 | 1.67 |
| 6.50 | 5.20 | 1.82 |
| 6.60 | 3.62 | 2.55 |
| 6.70 | 0.70 | 1.92 |
| 6.80 | −1.50 | 0.78 |
| 6.90 | −2.40 | 0.19 |
| 7.00 | −3.00 | −0.45 |
| 7.10 | −3.41 | −1.01 |
| 7.20 | −3.19 | −1.50 |
| 7.30 | −1.17 | −1.27 |
| 7.40 | 2.72 | −0.45 |
| 7.50 | 4.88 | 0.23 |
| 7.60 | 3.90 | 0.48 |
| 7.70 | 2.80 | 0.23 |
| 7.80 | 2.20 | −0.45 |
| 7.90 | 0.95 | −1.19 |
| 8.00 | −0.80 | −1.59 |

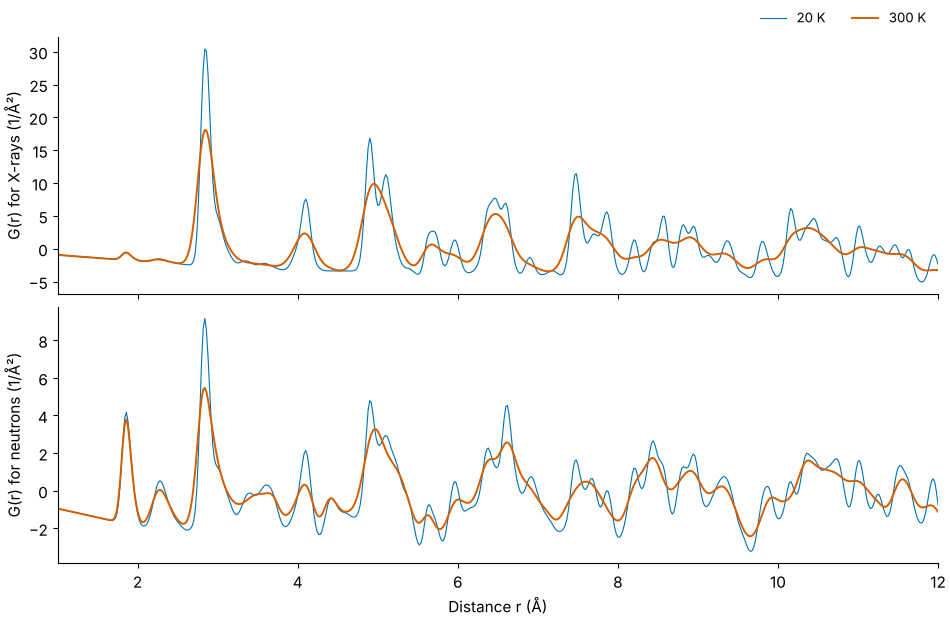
The reduced pair distribution function of ordering F1-19 at 20 and 300 K, weighted for X-rays and for neutrons. The peaks' widths come from harmonic vibration alone, with no instrument's blur.

### Kinetic energies and isotopes

An atom's kinetic energy K is half of its share of every mode's energy, and its mean force constant is its mass times its mean square angular frequency. K exceeds the classical 3kT/2 by an amount that, when hot, goes as the force constant over the mass, so among one element's sites the stiffest draws the heavy isotopes most. Modes too soft to count elsewhere are given their classical energy here. For a nominal isotope one unit heavier than the element's mean mass m, whether or not it has one, ln β = (K/kT − 3/2)/(m + 1), to first order in the mass. For the first site below at 300 K that is (52.259/25.852 − 1.5)/(16.00 + 1) = 30.68×10⁻³. Between two phases at equilibrium the difference of their 1000 ln β is the vibrational part of the fractionation, per thousand. In the heaviest elements the nucleus's size matters more.

| Element | Atoms | Nearest neighbour (Å) | K at 20 K (meV) | K at 300 K | K at 600 K | Force constant (N/m) | 1000 ln β at 300 K | At 600 K |
| --- | --- | --- | --- | --- | --- | --- | --- | --- |
| O | 1 | 1.851 | 39.152 | 52.259 | 84.763 | 187 | 30.68 | 8.20 |
| O | 1 | 1.850 | 40.061 | 53.407 | 85.467 | 207 | 33.29 | 9.00 |
| O | 1 | 1.852 | 40.783 | 53.645 | 85.581 | 209 | 33.83 | 9.13 |
| O | 1 | 1.850 | 35.937 | 51.217 | 84.238 | 174 | 28.30 | 7.60 |
| O | 1 | 1.853 | 37.169 | 51.498 | 84.372 | 177 | 28.94 | 7.76 |
| O | 1 | 1.853 | 40.728 | 53.591 | 85.548 | 209 | 33.71 | 9.09 |
| O | 1 | 1.851 | 39.900 | 53.324 | 85.420 | 205 | 33.10 | 8.95 |
| O | 1 | 1.850 | 39.565 | 52.505 | 84.900 | 191 | 31.24 | 8.36 |
| O | 1 | 1.851 | 39.118 | 52.238 | 84.751 | 187 | 30.63 | 8.19 |
| O | 1 | 1.851 | 39.695 | 53.224 | 85.366 | 204 | 32.87 | 8.89 |
| O | 1 | 1.854 | 40.662 | 53.544 | 85.521 | 208 | 33.60 | 9.06 |
| O | 1 | 1.849 | 37.505 | 51.761 | 84.525 | 181 | 29.54 | 7.93 |
| O | 1 | 1.853 | 37.199 | 51.498 | 84.371 | 177 | 28.94 | 7.75 |
| O | 1 | 1.855 | 40.616 | 53.495 | 85.491 | 207 | 33.49 | 9.03 |
| O | 1 | 1.850 | 40.065 | 53.423 | 85.477 | 207 | 33.33 | 9.01 |
| O | 1 | 1.846 | 39.624 | 52.578 | 84.945 | 192 | 31.40 | 8.41 |
| Na | 1 | 2.258 | 22.440 | 43.355 | 79.900 | 86 | 7.38 | 1.89 |
| Na | 1 | 2.256 | 22.462 | 43.373 | 79.910 | 87 | 7.41 | 1.90 |
| Na | 1 | 2.290 | 19.272 | 42.334 | 79.371 | 67 | 5.73 | 1.46 |
| Na | 1 | 2.291 | 19.382 | 42.366 | 79.387 | 67 | 5.78 | 1.48 |
| Na | 1 | 2.253 | 22.411 | 43.346 | 79.896 | 86 | 7.37 | 1.89 |
| Na | 1 | 2.293 | 19.291 | 42.324 | 79.366 | 66 | 5.72 | 1.46 |
| Na | 1 | 2.251 | 22.411 | 43.355 | 79.901 | 86 | 7.38 | 1.89 |
| Na | 1 | 2.290 | 19.288 | 42.338 | 79.373 | 67 | 5.74 | 1.46 |
| Cu | 1 | 1.850 | 25.407 | 46.056 | 81.450 | 402 | 4.36 | 1.17 |
| Cu | 1 | 1.929 | 20.420 | 43.429 | 79.991 | 249 | 2.79 | 0.73 |
| Cu | 1 | 1.851 | 25.328 | 45.904 | 81.363 | 393 | 4.27 | 1.14 |
| Cu | 1 | 1.850 | 25.424 | 46.066 | 81.455 | 403 | 4.37 | 1.17 |
| Cu | 1 | 1.850 | 25.393 | 46.050 | 81.446 | 402 | 4.36 | 1.17 |
| Cu | 1 | 1.929 | 20.512 | 43.446 | 79.999 | 250 | 2.80 | 0.73 |
| Cu | 1 | 1.850 | 25.442 | 46.077 | 81.462 | 404 | 4.37 | 1.17 |
| Cu | 1 | 1.846 | 25.490 | 46.012 | 81.425 | 400 | 4.34 | 1.16 |
| Ag | 1 | 2.234 | 10.422 | 39.887 | 78.116 | 96 | 0.39 | 0.10 |
| Ag | 1 | 2.238 | 10.344 | 39.873 | 78.109 | 95 | 0.39 | 0.10 |
| Ag | 1 | 2.344 | 9.941 | 39.736 | 78.038 | 83 | 0.34 | 0.09 |
| Ag | 1 | 2.803 | 11.429 | 39.987 | 78.164 | 104 | 0.43 | 0.11 |
| Ag | 1 | 2.375 | 9.801 | 39.704 | 78.022 | 80 | 0.33 | 0.08 |
| Ag | 1 | 2.237 | 10.409 | 39.882 | 78.113 | 96 | 0.39 | 0.10 |
| Ag | 1 | 2.237 | 10.425 | 39.887 | 78.116 | 96 | 0.39 | 0.10 |
| Ag | 1 | 2.338 | 9.844 | 39.723 | 78.031 | 81 | 0.34 | 0.08 |
| Au | 1 | 2.386 | 7.531 | 39.337 | 77.837 | 88 | 0.11 | 0.03 |
| Au | 1 | 2.802 | 8.852 | 39.531 | 77.934 | 118 | 0.15 | 0.04 |
| Au | 1 | 2.812 | 8.683 | 39.499 | 77.918 | 113 | 0.14 | 0.04 |
| Au | 1 | 2.812 | 8.807 | 39.525 | 77.931 | 117 | 0.15 | 0.04 |
| Au | 1 | 2.802 | 8.842 | 39.530 | 77.934 | 118 | 0.15 | 0.04 |
| Au | 1 | 2.812 | 8.753 | 39.510 | 77.923 | 115 | 0.14 | 0.04 |
| Au | 1 | 2.803 | 8.697 | 39.500 | 77.919 | 113 | 0.14 | 0.04 |
| Au | 1 | 2.812 | 8.807 | 39.525 | 77.931 | 117 | 0.15 | 0.04 |

## Limits

As a test, six supercells were drawn from the harmonic phonons' own distribution of displacements, with zero-point motion. This is the rms force that the harmonic constants miss in them, as a share of the whole, at the first of 100, 300 and 600 K where it passes 40%. The test's supercell is smaller than the phonons', and has harmonic constants of its own. A large share need not shift an element's mean frequency much.

| T (K) | All atoms of ordering F1-19 | O | Na | Cu | Ag | Au |
| --- | --- | --- | --- | --- | --- | --- |
| 600 | 37% | 38% | 48% | 26% | 45% | 42% |

Ordering F1-1 gives no value. In the learned potential 1.77% of its harmonic modes are imaginary beyond 0.3i THz, down to 15.57i THz, in a supercell of 3120 atoms. Most of those modes are interpolated between the supercell's own wave vectors. At q = (−1/2, 1/3, −1/3) in the conventional cell's reciprocal axes, interpolation gives 15.57i THz, and a supercell that holds that wave vector gives 15.58i THz. So the structure may distort when cold. Values that start from harmonic phonons are given only where that share is at most 0.3%. Thermal motion may still hold the structure, which only dynamics can show. The motion is harmonic, so the peaks are symmetric. These values have no error bar of their own. The potential has no spins, so magnetic order, its heat capacity and its coupling to the lattice are left out. For Na in ordering F1-19 48% of the rms force isn't harmonic at 600 K, so that element's motion is rough from there. No separate long-range electric term is added to the phonons, so the splitting of longitudinal from transverse optical modes is missing at Γ and rough near it.
